# Permittivity and Born charges: Ba4SnW3O14, polymorph S1

The nominal charges in Ba4SnW3O14 are Ba +2, Sn +2, W +6 and O -2.

## The electrons' response

A steady field polarises the electrons while the nuclei stay where they are. Density-functional perturbation theory gives that response, local fields included, here in r²SCAN in our DFT code, starting from a mesh of 3×3×3 k-points. The cell is the one that was relaxed for the vibrations, in r²SCAN+rVV10, and the axes are its Cartesian ones. The gap in this run is 3.00 eV.

It returned the following, as our script lays it out, with the sites numbered from 0 in the order O1, O2, O3, O4, O5, O6, O7, O8, O9, O10, O11, O12, O13, O14, Sn1, Ba1, Ba2, Ba3, Ba4, W1, W2, W3.

```
  ε∞ (high-frequency dielectric tensor):
        4.440577    -0.000000    -0.061924
       -0.000000     4.736135     0.000000
       -0.061924     0.000000     4.228366
  Born effective charges Z* (e; rows j = field, columns β = displacement):
    site 0:
         -1.624195    -0.618761     0.245722
         -0.785401    -2.815097     0.869049
          0.341216     0.839605    -2.325137
    site 1:
         -1.486241     0.071036    -0.026311
         -0.278917    -4.101366    -2.050661
         -0.280198    -1.669065    -2.891596
    site 2:
         -1.624195     0.618761     0.245722
          0.785401    -2.815097    -0.869049
          0.341216    -0.839605    -2.325137
    site 3:
         -1.486241    -0.071036    -0.026311
          0.278917    -4.101366     2.050661
         -0.280198     1.669065    -2.891596
    site 4:
         -4.077986    -0.265311     0.224986
         -0.291519    -1.334268    -0.054808
          0.293239    -0.062853    -1.005578
    site 5:
         -4.077986     0.265311     0.224986
          0.291519    -1.334268     0.054808
          0.293239     0.062853    -1.005578
    site 6:
         -1.325196    -0.011108     0.096366
          0.104584    -2.766382    -0.935666
          0.139155    -1.065580    -2.987197
    site 7:
         -1.708416     0.422279    -0.375680
          0.308378    -3.425823     2.166627
         -0.176094     1.337745    -2.861816
    site 8:
         -1.325196     0.011108     0.096366
         -0.104584    -2.766382     0.935666
          0.139155     1.065580    -2.987197
    site 9:
         -1.708416    -0.422279    -0.375680
         -0.308378    -3.425823    -2.166627
         -0.176094    -1.337745    -2.861816
    site 10:
         -5.423700    -0.000000     0.130827
         -0.000000    -1.589153     0.000000
         -0.060628     0.000000    -1.522966
    site 11:
         -4.694018    -0.000000     0.395182
         -0.000000    -1.617956     0.000000
          0.156792     0.000000    -1.409455
    site 12:
         -1.440059    -0.012139     0.032051
          0.058142    -2.852148    -0.787942
          0.065034    -0.970000    -2.488894
    site 13:
         -1.440059     0.012139     0.032051
         -0.058142    -2.852148     0.787942
          0.065034     0.970000    -2.488894
    site 14:
          4.132165    -0.000000     0.062638
         -0.000000     2.870201    -0.000000
          0.046706    -0.000000     2.148323
    site 15:
          2.539253    -0.000000    -0.183672
         -0.000000     3.070647    -0.000000
         -0.213151    -0.000000     2.881567
    site 16:
          2.961641    -0.000000     0.310770
         -0.000000     3.150973    -0.000000
          0.081283    -0.000000     2.179641
    site 17:
          2.655237    -0.410086    -0.199107
         -0.417248     2.901976    -0.030531
         -0.081480    -0.031286     3.039604
    site 18:
          2.655237     0.410086    -0.199107
          0.417248     2.901976     0.030531
         -0.081480     0.031286     3.039604
    site 19:
          7.430189    -0.000000    -0.309955
         -0.000000     7.739677    -0.000000
          0.016353    -0.000000     6.160409
    site 20:
          5.534092     0.300761    -0.200922
          0.159861     7.580913     0.097628
         -0.314549     0.038941     6.301855
    site 21:
          5.534092    -0.300761    -0.200922
         -0.159861     7.580913    -0.097628
         -0.314549    -0.038941     6.301855
  Z* charge neutrality: 0.01337440 e pre-enforcement
  ε∞ is read to err by 0.013238, Z* by 0.007730 e
```

This build chooses its own k-points for the field. Its relative estimates, times the values, put the error of ε∞ at 0.0132 and that of the charges at 0.00773 e.

The principal values of the electronic permittivity ε∞ are 4.212, 4.457 and 4.736, with a mean of 4.468. Their square roots, 2.052, 2.111 and 2.176, are the refractive indices well below the gap and above the vibrations.

## Born charges

A Born charge Z*(αβ) is the dipole along α that appears for each Å that the atom moves along β, which is also the force along β in a field along α. The charges have to sum to zero over the cell. Our DFT code's raw ones missed that by 0.013 e, which it took off itself. The printed tensors come to the following in e, for one atom of each site:

| Site | Atoms | Mean | Principal values of the symmetric part |
| --- | --- | --- | --- |
| O1 | 2 | -2.255 | -3.72 -1.76 -1.28 |
| O2 | 2 | -2.826 | -5.46 -1.58 -1.44 |
| O5 | 2 | -2.139 | -4.13 -1.33 -0.96 |
| O7 | 2 | -2.360 | -3.89 -1.87 -1.32 |
| O8 | 2 | -2.665 | -4.98 -1.65 -1.37 |
| O11 | 1 | -2.845 | -5.42 -1.59 -1.52 |
| O12 | 1 | -2.574 | -4.72 -1.62 -1.39 |
| O13 | 2 | -2.260 | -3.57 -1.77 -1.44 |
| Sn1 | 1 | 3.050 | 2.15 2.87 4.13 |
| Ba1 | 1 | 2.830 | 2.45 2.97 3.07 |
| Ba2 | 1 | 2.764 | 2.13 3.01 3.15 |
| Ba3 | 2 | 2.866 | 2.32 3.04 3.23 |
| W1 | 1 | 7.110 | 6.14 7.45 7.74 |
| W2 | 2 | 6.472 | 5.43 6.38 7.61 |

The mean Born charges are -2.46 on O (nominally -2), +3.05 on Sn (nominally +2), +2.83 on Ba (nominally +2) and +6.68 on W (nominally +6). A Born charge differs from the ion's own charge because electrons shift along the bonds as their lengths change. The nominal charges are only those assumed for the formula, and needn't be the ions' own.

## The lattice's part

In a slow field the ions move too, along the modes that were calculated for the vibrations at Γ. A mode with the mass-weighted eigenvector e has the dipole p(α) = Σ Z*(αβ) e(β)/√m, summed over the atoms, and adds 4π(e²/4πε₀) p(α) p(β)/(V ω²) to the permittivity, where e²/4πε₀ = 14.400 eV Å.

For the mode that adds most, at 243 cm⁻¹ (A″), |p|² is 2.60289 e²/amu, ω² is 0.21741 eV/Å²/amu and V is 334.65 Å³. So it adds 4π × 14.400 × 2.60289/(334.65 × 0.21741) = 6.474 to the trace, or 2.158 to the mean. All the real modes that carry a dipole follow.

| cm⁻¹ | Symmetry | Dipole p (e/√amu) | Δε xx | yy | zz | yz | xz | xy | Mean |
| --- | --- | --- | --- | --- | --- | --- | --- | --- | --- |
| 51.7 | A″ | 0.0000 0.2055 0.0000 | 0.000 | 2.324 | 0.000 | 0.000 | 0.000 | 0.000 | 0.775 |
| 58.0 | A″ | 0.0000 0.2564 0.0000 | 0.000 | 2.874 | 0.000 | 0.000 | 0.000 | 0.000 | 0.958 |
| 60.9 | A′ | 0.1524 0.0000 0.0825 | 0.921 | 0.000 | 0.270 | 0.000 | 0.499 | 0.000 | 0.397 |
| 66.5 | A′ | -0.0684 0.0000 -0.0568 | 0.155 | 0.000 | 0.107 | 0.000 | 0.129 | 0.000 | 0.088 |
| 70.7 | A″ | 0.0000 -0.2274 0.0000 | 0.000 | 1.521 | 0.000 | 0.000 | 0.000 | 0.000 | 0.507 |
| 78.4 | A′ | -0.0518 0.0000 0.0730 | 0.064 | 0.000 | 0.127 | 0.000 | -0.090 | 0.000 | 0.064 |
| 79.8 | A″ | 0.0000 0.3567 0.0000 | 0.000 | 2.934 | 0.000 | 0.000 | 0.000 | 0.000 | 0.978 |
| 86.1 | A′ | -0.1748 0.0000 -0.0581 | 0.607 | 0.000 | 0.067 | 0.000 | 0.202 | 0.000 | 0.225 |
| 89.3 | A′ | 0.0076 0.0000 -0.2494 | 0.001 | 0.000 | 1.148 | 0.000 | -0.035 | 0.000 | 0.383 |
| 103.1 | A″ | 0.0000 -0.4701 0.0000 | 0.000 | 3.057 | 0.000 | 0.000 | 0.000 | 0.000 | 1.019 |
| 103.3 | A′ | 0.1114 0.0000 0.1549 | 0.171 | 0.000 | 0.330 | 0.000 | 0.238 | 0.000 | 0.167 |
| 106.2 | A′ | 0.5065 0.0000 -0.3372 | 3.347 | 0.000 | 1.483 | 0.000 | -2.228 | 0.000 | 1.610 |
| 109.1 | A″ | 0.0000 0.1968 0.0000 | 0.000 | 0.479 | 0.000 | 0.000 | 0.000 | 0.000 | 0.160 |
| 121.5 | A″ | 0.0000 -0.1058 0.0000 | 0.000 | 0.111 | 0.000 | 0.000 | 0.000 | 0.000 | 0.037 |
| 126.2 | A′ | 0.1771 0.0000 0.3840 | 0.290 | 0.000 | 1.362 | 0.000 | 0.628 | 0.000 | 0.551 |
| 137.5 | A′ | -0.1457 0.0000 -0.1009 | 0.165 | 0.000 | 0.079 | 0.000 | 0.114 | 0.000 | 0.081 |
| 142.0 | A″ | 0.0000 -0.3617 0.0000 | 0.000 | 0.954 | 0.000 | 0.000 | 0.000 | 0.000 | 0.318 |
| 147.7 | A′ | -0.0072 0.0000 0.1878 | 0.000 | 0.000 | 0.238 | 0.000 | -0.009 | 0.000 | 0.079 |
| 160.0 | A″ | 0.0000 -0.1063 0.0000 | 0.000 | 0.065 | 0.000 | 0.000 | 0.000 | 0.000 | 0.022 |
| 168.3 | A′ | -0.3823 0.0000 -0.1193 | 0.759 | 0.000 | 0.074 | 0.000 | 0.237 | 0.000 | 0.278 |
| 168.7 | A″ | 0.0000 -0.0409 0.0000 | 0.000 | 0.009 | 0.000 | 0.000 | 0.000 | 0.000 | 0.003 |
| 177.6 | A′ | -0.2699 0.0000 -0.0329 | 0.340 | 0.000 | 0.005 | 0.000 | 0.041 | 0.000 | 0.115 |
| 179.7 | A″ | 0.0000 -0.3727 0.0000 | 0.000 | 0.632 | 0.000 | 0.000 | 0.000 | 0.000 | 0.211 |
| 185.7 | A′ | -0.3407 0.0000 0.1002 | 0.495 | 0.000 | 0.043 | 0.000 | -0.146 | 0.000 | 0.179 |
| 201.3 | A′ | -0.0277 0.0000 0.0224 | 0.003 | 0.000 | 0.002 | 0.000 | -0.002 | 0.000 | 0.002 |
| 209.7 | A″ | 0.0000 -0.0224 0.0000 | 0.000 | 0.002 | 0.000 | 0.000 | 0.000 | 0.000 | 0.001 |
| 220.9 | A′ | 0.2238 0.0000 -0.0751 | 0.151 | 0.000 | 0.017 | 0.000 | -0.051 | 0.000 | 0.056 |
| 234.4 | A″ | 0.0000 0.3382 0.0000 | 0.000 | 0.306 | 0.000 | 0.000 | 0.000 | 0.000 | 0.102 |
| 243.1 | A″ | 0.0000 1.6133 0.0000 | 0.000 | 6.474 | 0.000 | 0.000 | 0.000 | 0.000 | 2.158 |
| 259.3 | A″ | 0.0000 -0.7687 0.0000 | 0.000 | 1.293 | 0.000 | 0.000 | 0.000 | 0.000 | 0.431 |
| 265.5 | A″ | 0.0000 0.4375 0.0000 | 0.000 | 0.399 | 0.000 | 0.000 | 0.000 | 0.000 | 0.133 |
| 267.8 | A′ | 0.0717 0.0000 -0.2686 | 0.011 | 0.000 | 0.148 | 0.000 | -0.039 | 0.000 | 0.053 |
| 285.8 | A′ | -0.3562 0.0000 -0.4760 | 0.228 | 0.000 | 0.408 | 0.000 | 0.305 | 0.000 | 0.212 |
| 297.5 | A′ | 0.9039 0.0000 0.1918 | 1.357 | 0.000 | 0.061 | 0.000 | 0.288 | 0.000 | 0.473 |
| 313.1 | A″ | 0.0000 -0.7971 0.0000 | 0.000 | 0.953 | 0.000 | 0.000 | 0.000 | 0.000 | 0.318 |
| 316.4 | A′ | 1.2102 0.0000 -0.5796 | 2.150 | 0.000 | 0.493 | 0.000 | -1.030 | 0.000 | 0.881 |
| 319.8 | A″ | 0.0000 0.0021 0.0000 | 0.000 | 0.000 | 0.000 | 0.000 | 0.000 | 0.000 | 0.000 |
| 336.4 | A″ | 0.0000 -0.1444 0.0000 | 0.000 | 0.027 | 0.000 | 0.000 | 0.000 | 0.000 | 0.009 |
| 346.4 | A′ | 0.4365 0.0000 0.8484 | 0.233 | 0.000 | 0.882 | 0.000 | 0.454 | 0.000 | 0.372 |
| 353.0 | A′ | 0.1512 0.0000 -0.4566 | 0.027 | 0.000 | 0.246 | 0.000 | -0.081 | 0.000 | 0.091 |
| 361.4 | A′ | -0.0145 0.0000 -0.6707 | 0.000 | 0.000 | 0.506 | 0.000 | 0.011 | 0.000 | 0.169 |
| 372.8 | A″ | 0.0000 0.0176 0.0000 | 0.000 | 0.000 | 0.000 | 0.000 | 0.000 | 0.000 | 0.000 |
| 387.3 | A″ | 0.0000 -0.3007 0.0000 | 0.000 | 0.089 | 0.000 | 0.000 | 0.000 | 0.000 | 0.030 |
| 393.1 | A′ | 0.3118 0.0000 0.0985 | 0.093 | 0.000 | 0.009 | 0.000 | 0.029 | 0.000 | 0.034 |
| 409.3 | A′ | -0.1597 0.0000 0.1369 | 0.022 | 0.000 | 0.016 | 0.000 | -0.019 | 0.000 | 0.013 |
| 418.8 | A″ | 0.0000 0.2007 0.0000 | 0.000 | 0.034 | 0.000 | 0.000 | 0.000 | 0.000 | 0.011 |
| 442.3 | A′ | -0.0950 0.0000 -0.0005 | 0.007 | 0.000 | 0.000 | 0.000 | 0.000 | 0.000 | 0.002 |
| 448.1 | A″ | 0.0000 -0.4537 0.0000 | 0.000 | 0.151 | 0.000 | 0.000 | 0.000 | 0.000 | 0.050 |
| 474.2 | A′ | 0.0148 0.0000 0.3689 | 0.000 | 0.000 | 0.089 | 0.000 | 0.004 | 0.000 | 0.030 |
| 521.3 | A″ | 0.0000 -1.0751 0.0000 | 0.000 | 0.625 | 0.000 | 0.000 | 0.000 | 0.000 | 0.208 |
| 526.6 | A′ | 1.0757 0.0000 0.5598 | 0.614 | 0.000 | 0.166 | 0.000 | 0.319 | 0.000 | 0.260 |
| 603.4 | A′ | 1.0096 0.0000 -0.8554 | 0.412 | 0.000 | 0.295 | 0.000 | -0.349 | 0.000 | 0.236 |
| 638.6 | A″ | 0.0000 -1.2722 0.0000 | 0.000 | 0.584 | 0.000 | 0.000 | 0.000 | 0.000 | 0.195 |
| 655.6 | A′ | -0.1982 0.0000 -1.7115 | 0.013 | 0.000 | 1.002 | 0.000 | 0.116 | 0.000 | 0.338 |
| 709.5 | A″ | 0.0000 1.2952 0.0000 | 0.000 | 0.490 | 0.000 | 0.000 | 0.000 | 0.000 | 0.163 |
| 717.0 | A′ | -0.2376 0.0000 0.4489 | 0.016 | 0.000 | 0.058 | 0.000 | -0.031 | 0.000 | 0.025 |
| 724.6 | A′ | 1.1471 0.0000 -0.0582 | 0.369 | 0.000 | 0.001 | 0.000 | -0.019 | 0.000 | 0.123 |
| 746.2 | A′ | 0.8646 0.0000 -0.1119 | 0.197 | 0.000 | 0.003 | 0.000 | -0.026 | 0.000 | 0.067 |
| 758.6 | A″ | 0.0000 0.2370 0.0000 | 0.000 | 0.014 | 0.000 | 0.000 | 0.000 | 0.000 | 0.005 |
| 776.9 | A″ | 0.0000 -0.1699 0.0000 | 0.000 | 0.007 | 0.000 | 0.000 | 0.000 | 0.000 | 0.002 |
| 851.6 | A′ | 0.0074 0.0000 0.1946 | 0.000 | 0.000 | 0.008 | 0.000 | 0.000 | 0.000 | 0.003 |
| 892.1 | A′ | 0.0264 0.0000 -0.1269 | 0.000 | 0.000 | 0.003 | 0.000 | -0.001 | 0.000 | 0.001 |
| 897.6 | A″ | 0.0000 -0.0074 0.0000 | 0.000 | 0.000 | 0.000 | 0.000 | 0.000 | 0.000 | 0.000 |

With ε∞, the static permittivity is:

```
17.658   0.000  -0.603
 0.000  31.145   0.000
-0.603   0.000  13.976
```

Its principal values are 13.88, 17.75 and 31.15, with a mean of 20.93, of which the lattice gives 79%. It is the value at fixed cell shape, harmonic and at 0 K.

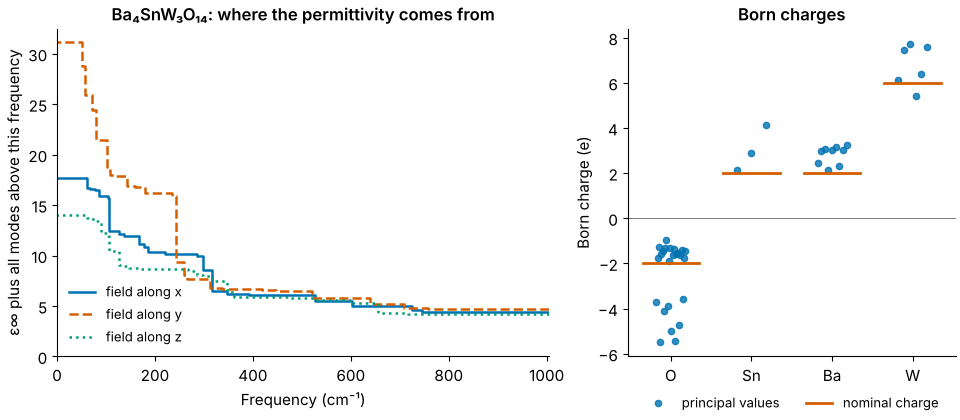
Left: the diagonal entries of the permittivity of polymorph S1 of Ba4SnW3O14, as ε∞ plus what each real polar mode adds, summed from the highest mode down, so that they reach the static values at zero frequency. Right: the three principal values of the Born charge of each site, by element.

## Longitudinal modes

A long longitudinal wave of polarisation carries its own field, which stiffens it. For a wave along the unit vector q, the dynamical matrix gains 4π(e²/4πε₀) (q·p)(q·p)′/(V q·ε∞·q) between any two polar modes. The table has the polar modes' frequencies in cm⁻¹, in order, without that field and for waves along each axis. A row needn't be one mode throughout, since the field mixes them.

| No field | q along x | q along y | q along z |
| --- | --- | --- | --- |
| 51.7 | 51.7 | 52.9 | 51.7 |
| 58.0 | 58.0 | 60.6 | 58.0 |
| 60.9 | 62.2 | 60.9 | 61.4 |
| 66.5 | 66.8 | 66.5 | 66.7 |
| 70.7 | 70.7 | 72.2 | 70.7 |
| 78.4 | 78.6 | 78.4 | 78.7 |
| 79.8 | 79.8 | 84.7 | 79.8 |
| 86.1 | 87.2 | 86.1 | 86.1 |
| 89.3 | 89.3 | 89.3 | 91.9 |
| 103.1 | 103.1 | 103.3 | 103.1 |
| 103.3 | 103.4 | 106.2 | 103.7 |
| 106.2 | 109.1 | 107.6 | 109.1 |
| 109.1 | 117.4 | 114.3 | 112.3 |
| 121.5 | 121.5 | 122.1 | 121.5 |
| 126.2 | 128.5 | 126.2 | 135.1 |
| 137.5 | 138.8 | 137.5 | 139.7 |
| 142.0 | 142.0 | 145.9 | 142.0 |
| 147.7 | 147.7 | 147.7 | 151.8 |
| 160.0 | 160.0 | 160.3 | 160.0 |
| 168.3 | 168.7 | 168.3 | 168.7 |
| 168.7 | 171.8 | 168.8 | 169.4 |
| 177.6 | 179.7 | 177.6 | 177.7 |
| 179.7 | 179.9 | 182.2 | 179.7 |
| 185.7 | 192.2 | 185.7 | 186.3 |
| 201.3 | 201.3 | 201.3 | 201.3 |
| 209.7 | 209.7 | 209.7 | 209.7 |
| 220.9 | 222.5 | 220.9 | 221.1 |
| 234.4 | 234.4 | 234.7 | 234.4 |
| 243.1 | 243.1 | 255.8 | 243.1 |
| 259.3 | 259.3 | 264.6 | 259.3 |
| 265.5 | 265.5 | 267.8 | 265.5 |
| 267.8 | 267.9 | 285.8 | 269.1 |
| 285.8 | 286.7 | 297.5 | 290.0 |
| 297.5 | 303.8 | 300.3 | 298.4 |
| 313.1 | 313.1 | 316.4 | 313.1 |
| 316.4 | 319.8 | 319.8 | 319.8 |
| 319.8 | 336.4 | 335.9 | 322.0 |
| 336.4 | 342.6 | 346.4 | 336.4 |
| 346.4 | 352.6 | 353.0 | 351.0 |
| 353.0 | 361.4 | 361.4 | 357.1 |
| 361.4 | 372.8 | 372.7 | 372.8 |
| 372.8 | 382.5 | 375.3 | 387.3 |
| 387.3 | 387.3 | 393.1 | 392.1 |
| 393.1 | 404.0 | 399.4 | 401.6 |
| 409.3 | 414.4 | 409.3 | 412.3 |
| 418.8 | 418.8 | 421.4 | 418.8 |
| 442.3 | 442.7 | 442.3 | 442.3 |
| 448.1 | 448.1 | 456.3 | 448.1 |
| 474.2 | 474.2 | 474.2 | 478.2 |
| 521.3 | 521.3 | 526.6 | 521.3 |
| 526.6 | 552.8 | 553.2 | 533.5 |
| 603.4 | 633.8 | 603.4 | 612.0 |
| 638.6 | 638.6 | 655.6 | 638.6 |
| 655.6 | 657.2 | 668.3 | 709.5 |
| 709.5 | 709.5 | 717.0 | 710.8 |
| 717.0 | 717.3 | 724.6 | 724.5 |
| 724.6 | 737.6 | 746.2 | 745.4 |
| 746.2 | 758.6 | 756.2 | 758.6 |
| 758.6 | 776.9 | 774.9 | 775.5 |
| 776.9 | 812.2 | 804.3 | 776.9 |
| 851.6 | 851.6 | 851.6 | 853.6 |
| 892.1 | 892.2 | 892.1 | 892.8 |
| 897.6 | 897.6 | 897.6 | 897.6 |

The Lyddane–Sachs–Teller relation checks the bookkeeping: the product of the squared frequencies with the field, over that without it, has to equal ε(0)/ε∞ along q. Along x the product is 3.977, and 17.658/4.441 = 3.977. Along y the product is 6.576, and 31.145/4.736 = 6.576. Along z the product is 3.305, and 13.976/4.228 = 3.305.

Over all directions the highest polar vibration reaches 898 cm⁻¹, against 898 without the field.

## Error bars

The response was calculated again on the same structure in HSE06, from a mesh of 2×3×3, to see how much rests on the functional. That run printed:

```
  ε∞ (high-frequency dielectric tensor):
        4.218374    -0.000000    -0.066903
       -0.000000     4.485227     0.000000
       -0.066903     0.000000     4.034322
  Born effective charges Z* (e; rows j = field, columns β = displacement):
    site 0:
        -1.63180   -0.62791    0.26121
        -0.77797   -2.82554    0.88444
         0.34376    0.84534   -2.32259
    site 1:
        -1.50103    0.05426   -0.03793
        -0.27564   -4.06194   -2.03591
        -0.27632   -1.68684   -2.92915
    site 2:
        -1.63180    0.62791    0.26121
         0.77797   -2.82554   -0.88444
         0.34376   -0.84534   -2.32259
    site 3:
        -1.50103   -0.05426   -0.03793
         0.27564   -4.06194    2.03591
        -0.27632    1.68684   -2.92915
    site 4:
        -4.15226   -0.26753    0.22879
        -0.28335   -1.35013   -0.05059
         0.33067   -0.05708   -1.03373
    site 5:
        -4.15226    0.26753    0.22879
         0.28335   -1.35013    0.05059
         0.33067    0.05708   -1.03373
    site 6:
        -1.33383    0.00214    0.10524
         0.10444   -2.78662   -0.96898
         0.14274   -1.07395   -2.98230
    site 7:
        -1.70507    0.41521   -0.37149
         0.31530   -3.41052    2.15892
        -0.18179    1.39019   -2.93561
    site 8:
        -1.33383   -0.00214    0.10524
        -0.10444   -2.78662    0.96898
         0.14274    1.07395   -2.98230
    site 9:
        -1.70507   -0.41521   -0.37149
        -0.31530   -3.41052   -2.15892
        -0.18179   -1.39019   -2.93561
    site 10:
        -5.44318   -0.00000    0.13217
        -0.00000   -1.57620    0.00000
        -0.05353    0.00000   -1.54219
    site 11:
        -4.69788   -0.00000    0.41405
        -0.00000   -1.60596    0.00000
         0.19146    0.00000   -1.42850
    site 12:
        -1.44406    0.00394    0.04359
         0.06047   -2.87802   -0.82500
         0.06659   -0.96809   -2.47563
    site 13:
        -1.44406   -0.00394    0.04359
        -0.06047   -2.87802    0.82500
         0.06659    0.96809   -2.47563
    site 14:
         4.07779   -0.00000    0.03054
        -0.00000    2.84821   -0.00000
         0.01766   -0.00000    2.21577
    site 15:
         2.55181   -0.00000   -0.18595
        -0.00000    3.07020   -0.00000
        -0.21193   -0.00000    2.88709
    site 16:
         2.96294   -0.00000    0.30802
        -0.00000    3.14656   -0.00000
         0.08015   -0.00000    2.23004
    site 17:
         2.66831   -0.39634   -0.19676
        -0.40473    2.93279   -0.03023
        -0.08275   -0.02842    3.04217
    site 18:
         2.66831    0.39634   -0.19676
         0.40473    2.93279    0.03023
        -0.08275    0.02842    3.04217
    site 19:
         7.45931   -0.00000   -0.32350
        -0.00000    7.69484   -0.00000
        -0.01330   -0.00000    6.17413
    site 20:
         5.64436    0.28165   -0.22030
         0.16235    7.59116    0.10606
        -0.34814    0.03940    6.36866
    site 21:
         5.64436   -0.28165   -0.22030
        -0.16235    7.59116   -0.10606
        -0.34814   -0.03940    6.36866
  Z* charge neutrality: 1.565e-1 e pre-enforcement
  solved inside a basis spanned on kpoints, on 6×6×6 k-points, taken by the longest dipole's decay: ε∞ is read to err by 3.8e-2, Z* by 1.5e-1 e
```

Its mean ε∞ is 4.2460, and its Born charges differ from the first run's by at most 0.111 e. Our DFT code puts this run's own error in ε∞ at 0.038.

The mean of ε∞ is 4.47 ± 0.02. Worked out again, it changes by 0.013 with ε∞ raised by the program's estimate of its error. With the field's response in HSE06 instead it is 4.25, which the error bar leaves out.

The mean static permittivity is 20.9 ± 0.1. Worked out again, it changes by 0.06 with every frequency raised by 0.15%, as the tests moved the first frozen mode, with its noise added in quadrature; by 0.03 with the Born charges raised by the program's estimate of their error; by 0.01 with ε∞ raised by the program's estimate of its error. In quadrature those give 0.07. With the field's response in HSE06 instead it is 20.7, which the error bar leaves out.

The error bars are numerical, and rounded up. They leave out the functional's own error, which is usually the larger, and all effects of temperature.

```
Our DFT code, r²SCAN, ε∞ and the Born charges: 22 atoms (Cm at rest), 3×3×3 k-points, 500 eV, 5 s on one NVIDIA H100 GPU
Our DFT code, HSE06, ε∞ and the Born charges: 22 atoms (Cm at rest), 2×3×3 k-points, 500 eV, 6.6 min on one NVIDIA H100 GPU
```

## Limits

The static value is harmonic, at 0 K and fixed cell shape, and leaves out any conduction by ions or electrons.
